# Carrier masses and polarons: Sr3Sn2Mo7O28, polymorph F1

The bands are VASP's, in r²SCAN, with a Hubbard U where the polymorph has one.

The nominal charges in Sr3Sn2Mo7O28 are Sr +2, Sn +4, Mo +6 and O -2.

## Carrier masses and polarons of Sr3Sn2Mo7O28 (F1)

The values are those of one ordering, F1-1, which stands for 83% of the polymorph at 300 K. The other orderings are left out, and so is the scattering by disorder.

### The bands

The cell, in Å, is the one relaxed in r²SCAN+rVV10, with 40 atoms. Tensors below are in its Cartesian frame, directions in square brackets are the nearest short multiples of its vectors, within 8°, and k-points are fractions of its reciprocal vectors.

```
    7.4191    -0.0010     0.0013
   -1.3095     7.3250    -0.0003
   -0.0167    -3.5132     9.4619
```

The density was found in r²SCAN without spin–orbit coupling, in VASP, with plane waves to 500 eV on a 4×4×3 mesh. rVV10, which serves the forces, is left out.

VASP printed these iterations, with the energy, its change and the residuals:

```
       N       E                     dE             d eps       ncg     rms          rms(c)
DAV:   1    -0.558252905899E+03   -0.55825E+03   -0.80919E+00 18096   0.225E+01    0.132E+01
DAV:   2    -0.557616278422E+03    0.63663E+00   -0.25031E+00 18688   0.160E+01    0.781E+00
DAV:   3    -0.557533827151E+03    0.82451E-01   -0.45576E-01 19232   0.596E+00    0.410E+00
DAV:   4    -0.557530232159E+03    0.35950E-02   -0.10720E-01 20432   0.313E+00    0.523E-01
DAV:   5    -0.557529884942E+03    0.34722E-03   -0.14892E-02 19464   0.689E-01    0.330E-01
DAV:   6    -0.557530022446E+03   -0.13750E-03   -0.25455E-03 18840   0.280E-01    0.210E-01
DAV:   7    -0.557530014198E+03    0.82484E-05   -0.15361E-04  8480   0.135E-01    0.933E-02
DAV:   8    -0.557530005031E+03    0.91674E-05   -0.73020E-05  8048   0.139E-01    0.244E-02
DAV:   9    -0.557530007358E+03   -0.23276E-05   -0.50442E-05  7960   0.116E-01
   1 F= -.55753001E+03 E0= -.55753001E+03  d E =-.223509E-14
```

Transport needs the bands' slopes within a few kT of each edge, which a uniform mesh smooths over where a valley is narrow. So the levels were found on a 6×6×6 mesh. No band bends sharply enough near an edge to need a finer spacing there. The mesh has 112 distinct k-points. 20 valence and 13 conduction bands come within 1.2 eV of the edges, and BoltzTraP2 fitted each by a Fourier series that reaches 105 Å in real space. The density, the levels and the fit took 11781 s on 16 CPUs (Intel Xeon).

These are the levels in eV that VASP returned at those k-points, beginning with the nearest to either edge. V1 is the highest valence level and C1 the lowest conduction level.

| k | V3 | V2 | V1 | C1 | C2 | C3 |
| --- | --- | --- | --- | --- | --- | --- |
| (0, 0, 0.5) | 3.0599 | 3.1440 | 3.4290 | 6.2659 | 6.3629 | 6.5384 |
| (0, 0, 0.333) | 3.0601 | 3.1450 | 3.4277 | 6.2701 | 6.3683 | 6.5403 |
| (0, 0, 0.167) | 3.0649 | 3.1443 | 3.4256 | 6.2778 | 6.3806 | 6.5444 |
| (0, 0, 0) | 3.0693 | 3.1424 | 3.4251 | 6.2813 | 6.3876 | 6.5466 |
| (0.167, 0.167, 0.5) | 3.0842 | 3.1541 | 3.3821 | 6.2274 | 6.4512 | 6.5675 |
| (0.167, 0, 0.167) | 3.0788 | 3.1330 | 3.4198 | 6.2849 | 6.3831 | 6.5740 |
| (0.167, 0, 0.333) | 3.0726 | 3.1418 | 3.4196 | 6.2754 | 6.3746 | 6.5674 |
| (0.167, 0.167, 0.333) | 3.0939 | 3.1373 | 3.3901 | 6.2328 | 6.4569 | 6.5703 |
| (0.167, 0, 0) | 3.0856 | 3.1321 | 3.4151 | 6.2922 | 6.3839 | 6.5719 |
| (0.167, 0.333, 0.5) | 3.1115 | 3.1563 | 3.3136 | 6.2335 | 6.5373 | 6.6306 |
| (0.167, 0, 0.5) | 3.0693 | 3.1503 | 3.4145 | 6.2733 | 6.3659 | 6.5602 |
| (0.167, 0.167, −0.333) | 3.0875 | 3.1664 | 3.3772 | 6.2347 | 6.4520 | 6.5680 |
| (0.167, 0.333, 0.333) | 3.1034 | 3.1478 | 3.3240 | 6.2369 | 6.5425 | 6.6353 |
| (0.167, 0, −0.167) | 3.0784 | 3.1464 | 3.4094 | 6.2914 | 6.3739 | 6.5629 |
| (0.167, 0, −0.333) | 3.0683 | 3.1552 | 3.4088 | 6.2820 | 6.3644 | 6.5579 |
| (0, 0.167, 0.167) | 3.0893 | 3.1239 | 3.4087 | 6.2778 | 6.4401 | 6.5439 |
| (0.333, 0.167, 0.5) | 3.0918 | 3.1860 | 3.3364 | 6.2404 | 6.4438 | 6.6159 |
| (0, 0.167, 0.333) | 3.0732 | 3.1278 | 3.4070 | 6.2680 | 6.4296 | 6.5432 |
| (0, 0.167, 0) | 3.0927 | 3.1292 | 3.4056 | 6.2835 | 6.4417 | 6.5449 |
| (0.167, 0.333, −0.333) | 3.0961 | 3.1775 | 3.3138 | 6.2446 | 6.5347 | 6.6278 |
| (0.333, 0.333, 0.5) | 3.0939 | 3.1614 | 3.2724 | 6.2455 | 6.5233 | 6.6620 |
| (0.167, 0.167, 0.167) | 3.1100 | 3.1259 | 3.3938 | 6.2458 | 6.4633 | 6.5748 |
| (0, 0.167, 0.5) | 3.0642 | 3.1304 | 3.4020 | 6.2640 | 6.4217 | 6.5434 |
| (0.333, 0.167, 0.333) | 3.0928 | 3.1668 | 3.3463 | 6.2472 | 6.4428 | 6.6288 |
| (0.167, 0.167, −0.167) | 3.0941 | 3.1655 | 3.3815 | 6.2476 | 6.4589 | 6.5720 |
| (0, 0.167, −0.167) | 3.0845 | 3.1342 | 3.3996 | 6.2793 | 6.4325 | 6.5449 |
| (0.333, 0.333, 0.333) | 3.0974 | 3.1341 | 3.2865 | 6.2488 | 6.5228 | 6.6493 |
| (0.333, 0.167, −0.333) | 3.0904 | 3.1922 | 3.3363 | 6.2499 | 6.4514 | 6.6096 |
| (0, 0.167, −0.333) | 3.0705 | 3.1333 | 3.3977 | 6.2696 | 6.4230 | 6.5442 |
| (0.167, 0.333, 0.167) | 3.0806 | 3.1600 | 3.3337 | 6.2515 | 6.5458 | 6.6379 |
| (0.167, 0.167, 0) | 3.1016 | 3.1478 | 3.3899 | 6.2532 | 6.4643 | 6.5760 |
| (0.167, −0.167, 0) | 3.0597 | 3.1090 | 3.3946 | 6.3592 | 6.3748 | 6.5781 |
| (0.167, −0.167, 0.167) | 3.0551 | 3.1161 | 3.3932 | 6.3541 | 6.3693 | 6.5770 |
| (0.167, −0.167, −0.167) | 3.0609 | 3.1203 | 3.3929 | 6.3547 | 6.3723 | 6.5780 |
| (0.167, −0.167, 0.333) | 3.0693 | 3.1265 | 3.3915 | 6.3444 | 6.3638 | 6.5757 |
| (0.333, 0.333, −0.333) | 3.0829 | 3.1728 | 3.2774 | 6.2573 | 6.5263 | 6.6610 |
| (0.167, −0.167, −0.333) | 3.0649 | 3.1356 | 3.3908 | 6.3466 | 6.3640 | 6.5773 |
| (0.167, −0.167, 0.5) | 3.0729 | 3.1354 | 3.3906 | 6.3412 | 6.3608 | 6.5759 |
| (0.167, 0.333, −0.167) | 3.0738 | 3.1875 | 3.3244 | 6.2596 | 6.5379 | 6.6293 |
| (0.333, 0, 0.167) | 3.0918 | 3.1505 | 3.3863 | 6.3137 | 6.3955 | 6.5826 |
| (0.167, 0.333, 0) | 3.0665 | 3.1790 | 3.3339 | 6.2631 | 6.5438 | 6.6346 |
| (0.333, 0, 0) | 3.1042 | 3.1385 | 3.3846 | 6.3234 | 6.3983 | 6.5619 |
| (0.333, 0.167, 0.167) | 3.0973 | 3.1480 | 3.3553 | 6.2640 | 6.4485 | 6.6359 |
| (0.333, 0.333, 0.167) | 3.0794 | 3.1263 | 3.3030 | 6.2641 | 6.5240 | 6.6353 |
| (0.5, 0.167, 0.5) | 3.0857 | 3.1774 | 3.3180 | 6.2653 | 6.4749 | 6.5866 |
| (0.333, 0.167, −0.167) | 3.0903 | 3.1800 | 3.3462 | 6.2663 | 6.4588 | 6.6145 |
| (0.333, 0, 0.333) | 3.0802 | 3.1696 | 3.3806 | 6.3006 | 6.3833 | 6.5806 |
| (0, 0.333, 0.5) | 3.1088 | 3.1285 | 3.3374 | 6.2716 | 6.5240 | 6.5775 |
| (0.333, 0, −0.167) | 3.0914 | 3.1582 | 3.3764 | 6.3233 | 6.3842 | 6.5441 |
| (0.5, 0.167, 0.333) | 3.0852 | 3.1582 | 3.3241 | 6.2720 | 6.4649 | 6.5820 |
| (0.333, 0.333, −0.167) | 3.0662 | 3.1672 | 3.2936 | 6.2730 | 6.5293 | 6.6455 |
| (0.333, 0.167, 0) | 3.0976 | 3.1553 | 3.3551 | 6.2735 | 6.4568 | 6.6273 |
| (0, 0.333, 0.333) | 3.0942 | 3.1404 | 3.3462 | 6.2744 | 6.5354 | 6.5816 |
| (0.5, 0.167, −0.333) | 3.0811 | 3.1784 | 3.3256 | 6.2744 | 6.4907 | 6.5867 |
| (0.333, 0, 0.5) | 3.0797 | 3.1792 | 3.3719 | 6.2969 | 6.3723 | 6.5618 |
| (0.333, 0.333, 0) | 3.0623 | 3.1471 | 3.3054 | 6.2766 | 6.5274 | 6.6331 |
| (0.333, 0, −0.333) | 3.0827 | 3.1755 | 3.3692 | 6.3098 | 6.3703 | 6.5460 |
| (0, 0.5, 0.5) | 3.1227 | 3.1499 | 3.2937 | 6.2793 | 6.5495 | 6.6565 |
| (0, 0.333, −0.333) | 3.0943 | 3.1496 | 3.3375 | 6.2801 | 6.5166 | 6.5769 |
| (0.333, −0.167, 0) | 3.0712 | 3.1046 | 3.3679 | 6.3187 | 6.4598 | 6.5760 |
| (0.333, −0.167, 0.167) | 3.0696 | 3.1266 | 3.3673 | 6.3099 | 6.4682 | 6.5850 |
| (0, 0.5, 0.333) | 3.0968 | 3.1721 | 3.3011 | 6.2846 | 6.5517 | 6.6610 |
| (0, 0.333, 0.167) | 3.0771 | 3.1589 | 3.3550 | 6.2857 | 6.5413 | 6.5850 |
| (0.333, −0.167, 0.333) | 3.0760 | 3.1418 | 3.3619 | 6.2964 | 6.4738 | 6.5819 |
| (0.5, 0, 0) | 3.1025 | 3.1603 | 3.3613 | 6.3491 | 6.4033 | 6.5522 |
| (0.333, −0.167, −0.167) | 3.0789 | 3.1026 | 3.3609 | 6.3124 | 6.4572 | 6.5641 |
| (0.167, 0.5, 0.5) | 3.1099 | 3.1473 | 3.2741 | 6.2882 | 6.5350 | 6.6633 |
| (0.5, 0.167, 0.167) | 3.0841 | 3.1368 | 3.3373 | 6.2889 | 6.4678 | 6.5770 |
| (0.5, 0.333, 0.5) | 3.0654 | 3.1273 | 3.2678 | 6.2889 | 6.5270 | 6.6242 |
| (0.167, 0.5, 0.333) | 3.1026 | 3.1495 | 3.2838 | 6.2893 | 6.5384 | 6.6621 |
| (0.5, 0.167, −0.167) | 3.0844 | 3.1600 | 3.3376 | 6.2903 | 6.4975 | 6.5780 |
| (0.333, −0.167, 0.5) | 3.0855 | 3.1438 | 3.3555 | 6.2908 | 6.4710 | 6.5704 |
| (0, 0.333, −0.167) | 3.0708 | 3.1707 | 3.3477 | 6.2919 | 6.5215 | 6.5796 |
| (0, 0.333, 0) | 3.0635 | 3.1733 | 3.3561 | 6.2946 | 6.5346 | 6.5837 |
| (0.5, 0, 0.167) | 3.0900 | 3.1760 | 3.3560 | 6.3456 | 6.3879 | 6.5535 |
| (0.5, 0.333, 0.333) | 3.0737 | 3.1039 | 3.2758 | 6.2925 | 6.5213 | 6.6168 |
| (0.333, −0.167, −0.333) | 3.0852 | 3.1305 | 3.3538 | 6.2980 | 6.4627 | 6.5616 |
| (0, 0.5, 0.167) | 3.0674 | 3.1934 | 3.3144 | 6.2953 | 6.5581 | 6.6742 |
| (0.5, 0.167, 0) | 3.0927 | 3.1345 | 3.3433 | 6.2980 | 6.4841 | 6.5737 |
| (0.5, 0.333, −0.333) | 3.0533 | 3.1375 | 3.2759 | 6.2983 | 6.5277 | 6.6180 |
| (0.167, 0.5, −0.333) | 3.0861 | 3.1665 | 3.2831 | 6.2986 | 6.5399 | 6.6596 |
| (0, 0.5, 0) | 3.0541 | 3.2020 | 3.3202 | 6.3007 | 6.5623 | 6.6859 |
| (0.167, 0.5, 0.167) | 3.0729 | 3.1665 | 3.3012 | 6.3009 | 6.5474 | 6.6586 |
| (0.167, −0.333, 0) | 3.0487 | 3.1369 | 3.3463 | 6.3539 | 6.4841 | 6.5887 |
| (0.5, 0, 0.333) | 3.0821 | 3.1961 | 3.3441 | 6.3318 | 6.3666 | 6.5559 |
| (0.167, −0.333, −0.167) | 3.0582 | 3.1333 | 3.3435 | 6.3496 | 6.4840 | 6.5948 |
| (0.5, 0.333, 0.167) | 3.0566 | 3.0959 | 3.2939 | 6.3058 | 6.5129 | 6.6091 |
| (0.167, 0.5, −0.167) | 3.0599 | 3.1806 | 3.2986 | 6.3101 | 6.5498 | 6.6535 |
| (0.167, −0.333, 0.167) | 3.0613 | 3.1292 | 3.3379 | 6.3516 | 6.4705 | 6.5818 |
| (0.5, 0, 0.5) | 3.0839 | 3.2037 | 3.3374 | 6.3209 | 6.3608 | 6.5567 |
| (0.167, 0.5, 0) | 3.0518 | 3.1806 | 3.3070 | 6.3113 | 6.5542 | 6.6537 |
| (0.5, 0.333, −0.167) | 3.0432 | 3.1303 | 3.2920 | 6.3122 | 6.5219 | 6.6070 |
| (0.167, −0.333, −0.333) | 3.0640 | 3.1285 | 3.3337 | 6.3441 | 6.4714 | 6.5919 |
| (0.333, 0.5, 0.5) | 3.0607 | 3.1241 | 3.2456 | 6.3161 | 6.5091 | 6.6432 |
| (0.5, 0.333, 0) | 3.0422 | 3.1115 | 3.3015 | 6.3162 | 6.5125 | 6.6055 |
| (0.333, 0.5, 0.333) | 3.0644 | 3.1142 | 3.2558 | 6.3167 | 6.5129 | 6.6320 |
| (0.167, −0.333, 0.333) | 3.0729 | 3.1182 | 3.3266 | 6.3449 | 6.4589 | 6.5809 |
| (0.167, −0.333, 0.5) | 3.0626 | 3.1222 | 3.3253 | 6.3415 | 6.4597 | 6.5851 |
| (0.333, 0.5, −0.333) | 3.0523 | 3.1356 | 3.2556 | 6.3280 | 6.5132 | 6.6333 |
| (0.333, −0.333, 0) | 3.0120 | 3.1077 | 3.3193 | 6.3618 | 6.4802 | 6.5988 |
| (0.333, 0.5, 0.167) | 3.0446 | 3.1171 | 3.2780 | 6.3294 | 6.5205 | 6.6121 |
| (0.5, 0.5, 0.5) | 3.0205 | 3.1025 | 3.2369 | 6.3315 | 6.5124 | 6.6212 |
| (0.333, −0.333, 0.167) | 3.0325 | 3.1102 | 3.3126 | 6.3564 | 6.4775 | 6.5980 |
| (0.333, −0.333, −0.167) | 3.0308 | 3.1076 | 3.3121 | 6.3555 | 6.4853 | 6.6012 |
| (0.5, 0.5, 0.333) | 3.0114 | 3.1097 | 3.2454 | 6.3378 | 6.5151 | 6.6089 |
| (0.333, −0.333, 0.5) | 3.0612 | 3.1139 | 3.2955 | 6.3405 | 6.4830 | 6.6057 |
| (0.333, 0.5, −0.167) | 3.0336 | 3.1406 | 3.2739 | 6.3407 | 6.5218 | 6.6111 |
| (0.333, 0.5, 0) | 3.0245 | 3.1321 | 3.2856 | 6.3414 | 6.5251 | 6.6015 |
| (0.333, −0.333, 0.333) | 3.0505 | 3.1135 | 3.3003 | 6.3452 | 6.4784 | 6.6022 |
| (0.333, −0.333, −0.333) | 3.0522 | 3.1133 | 3.3001 | 6.3454 | 6.4872 | 6.6037 |
| (0.5, 0.5, 0.167) | 2.9915 | 3.1138 | 3.2666 | 6.3512 | 6.5190 | 6.5868 |
| (0.5, 0.5, 0) | 2.9784 | 3.1146 | 3.2778 | 6.3583 | 6.5195 | 6.5774 |

BoltzTraP2 returned 3.4290 eV for the valence band's top and 6.2191 eV for the conduction band's bottom. Their difference is a gap of 2.790 eV, against 2.805 eV in the run that relaxed the cell, which had rVV10 and other settings. A semilocal gap is too narrow, and a hybrid functional widens it by mixing in exact exchange. In separate runs in our DFT code, the dielectric-dependent hybrid of r²SCAN made this state's gap 1.856 eV wider than r²SCAN did, so for transport the two sides were moved that much further apart. That matters only for carriers that heat excites across it, and leaves the masses as they are.

A series can swing between its points, so 40 further k-points beside the edges were calculated and kept out of the fit:

| k | V1 calculated | V1 fitted | C1 calculated | C1 fitted |
| --- | --- | --- | --- | --- |
| (0.012, −0.005, 0.007) | 3.4250 | 3.4250 | 6.2815 | 6.2816 |
| (0.009, 0.026, −0.019) | 3.4243 | 3.4244 | 6.2807 | 6.2805 |
| (−0.032, 0.016, 0.047) | 3.4243 | 3.4244 | 6.2832 | 6.2838 |
| (−0.059, 0.068, −0.038) | 3.4203 | 3.4203 | 6.2935 | 6.2983 |
| (0.012, −0.005, 0.174) | 3.4260 | 3.4259 | 6.2775 | 6.2776 |
| (0.009, 0.026, 0.148) | 3.4261 | 3.4260 | 6.2777 | 6.2776 |
| (−0.032, 0.016, 0.214) | 3.4247 | 3.4247 | 6.2784 | 6.2790 |
| (−0.059, 0.068, 0.129) | 3.4206 | 3.4206 | 6.2929 | 6.2973 |
| (0.012, −0.005, 0.341) | 3.4280 | 3.4280 | 6.2698 | 6.2698 |
| (0.009, 0.026, 0.315) | 3.4281 | 3.4280 | 6.2700 | 6.2698 |
| (−0.032, 0.016, 0.381) | 3.4270 | 3.4271 | 6.2707 | 6.2712 |
| (−0.059, 0.068, 0.295) | 3.4218 | 3.4217 | 6.2862 | 6.2898 |
| (0.012, −0.005, −0.493) | 3.4288 | 3.4289 | 6.2662 | 6.2662 |
| (0.009, 0.026, 0.481) | 3.4283 | 3.4284 | 6.2652 | 6.2650 |
| (−0.032, 0.016, −0.453) | 3.4284 | 3.4284 | 6.2680 | 6.2685 |
| (−0.059, 0.068, 0.462) | 3.4230 | 3.4229 | 6.2797 | 6.2832 |
| (0.178, −0.005, 0.174) | 3.4183 | 3.4184 | 6.2873 | 6.2874 |
| (0.175, 0.026, 0.148) | 3.4178 | 3.4178 | 6.2791 | 6.2780 |
| (0.135, 0.016, 0.214) | 3.4237 | 3.4237 | 6.2745 | 6.2740 |
| (0.108, 0.068, 0.129) | 3.4213 | 3.4214 | 6.2660 | 6.2632 |
| (0.178, 0.162, 0.341) | 3.3889 | 3.3888 | 6.2328 | 6.2332 |
| (0.175, 0.193, 0.315) | 3.3801 | 3.3800 | 6.2304 | 6.2306 |
| (0.135, 0.183, 0.381) | 3.3887 | 3.3888 | 6.2306 | 6.2292 |
| (0.108, 0.235, 0.295) | 3.3777 | 3.3777 | 6.2382 | 6.2364 |
| (0.178, 0.162, −0.493) | 3.3807 | 3.3807 | 6.2278 | 6.2283 |
| (0.175, 0.193, 0.481) | 3.3717 | 3.3716 | 6.2234 | 6.2235 |
| (0.135, 0.183, −0.453) | 3.3809 | 3.3810 | 6.2290 | 6.2276 |
| (0.108, 0.235, 0.462) | 3.3697 | 3.3697 | 6.2307 | 6.2288 |
| (0.178, 0.162, −0.326) | 3.3761 | 3.3762 | 6.2356 | 6.2362 |
| (0.175, 0.193, −0.352) | 3.3666 | 3.3664 | 6.2301 | 6.2299 |
| (0.135, 0.183, −0.286) | 3.3784 | 3.3785 | 6.2391 | 6.2375 |
| (0.108, 0.235, −0.371) | 3.3643 | 3.3644 | 6.2366 | 6.2344 |
| (0.178, 0.329, 0.341) | 3.3229 | 3.3228 | 6.2347 | 6.2347 |
| (0.175, 0.359, 0.315) | 3.3133 | 3.3135 | 6.2435 | 6.2439 |
| (0.135, 0.349, 0.381) | 3.3208 | 3.3208 | 6.2411 | 6.2410 |
| (0.108, 0.401, 0.295) | 3.3131 | 3.3134 | 6.2611 | 6.2612 |
| (0.178, 0.329, −0.493) | 3.3125 | 3.3124 | 6.2318 | 6.2318 |
| (0.175, 0.359, 0.481) | 3.3013 | 3.3016 | 6.2389 | 6.2393 |
| (0.135, 0.349, −0.453) | 3.3128 | 3.3129 | 6.2424 | 6.2422 |
| (0.108, 0.401, 0.462) | 3.3014 | 3.3017 | 6.2557 | 6.2557 |

Over all the bands, weighted by how near each level is to its edge, the root mean square miss is 1.3 meV. The series overshoots the calculated edges by 8 meV at most.

### Valleys and band edges

A valley is a minimum of a band's distance from the gap. Minima with a barrier of under 15 meV between them count as one valley, which is placed at a point of symmetry if it holds one, and its depth is that of its lowest point. These lie within 0.3 eV of their edge. Copies are those that symmetry makes, less any that are joined in that way, and more copies or bands hold more carriers at the same energy.

| Carriers | k | Depth (eV) | Copies | Bands |
| --- | --- | --- | --- | --- |
| holes | (0, 0, 0.5) | 0.000 | 1 | 1 |
| holes | (0.5, 0, 0.5) | 0.225 | 1 | 1 |
| holes | (0, 0.5, 0) | 0.227 | 1 | 1 |
| electrons | (0.229, 0.25, 0.479) | 0.000 | 2 | 1 |
| electrons | (0.125, −0.083, −0.438) | 0.127 | 2 | 1 |

The highest valence band is 0.19 eV wide among the calculated points, and the lowest conduction band 0.13 eV.

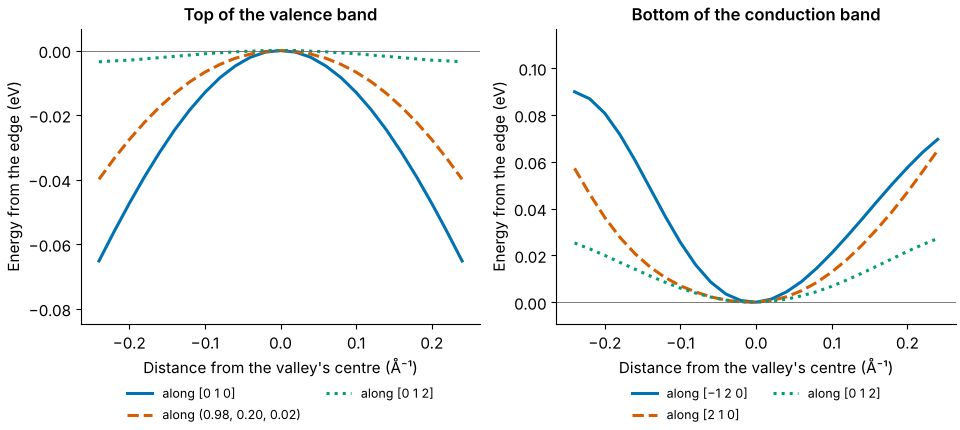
The interpolated bands of Sr3Sn2Mo7O28 (F1) near each edge, in r²SCAN, along the three principal axes of that side's conductivity. Thick lines are the band at the edge, and thin ones any of the next three that come into view. The two panels have their own scales.

The band at the holes' edge, in eV from that edge, through k = (0, 0, 0.5):

| Distance (Å⁻¹) | Along [0 1 0] | Along (0.98, 0.20, 0.02) | Along [0 1 2] |
| --- | --- | --- | --- |
| −0.24 | −0.0652 | −0.0399 | −0.0035 |
| −0.22 | −0.0561 | −0.0335 | −0.0032 |
| −0.20 | −0.0474 | −0.0276 | −0.0030 |
| −0.18 | −0.0392 | −0.0223 | −0.0026 |
| −0.16 | −0.0316 | −0.0175 | −0.0022 |
| −0.14 | −0.0246 | −0.0133 | −0.0018 |
| −0.12 | −0.0184 | −0.0097 | −0.0014 |
| −0.10 | −0.0130 | −0.0067 | −0.0010 |
| −0.08 | −0.0084 | −0.0043 | −0.0007 |
| −0.06 | −0.0048 | −0.0024 | −0.0004 |
| −0.04 | −0.0021 | −0.0011 | −0.0002 |
| −0.02 | −0.0005 | −0.0003 | 0.0000 |
| 0.00 | 0.0000 | 0.0000 | 0.0000 |
| 0.02 | −0.0005 | −0.0003 | 0.0000 |
| 0.04 | −0.0021 | −0.0011 | −0.0002 |
| 0.06 | −0.0048 | −0.0024 | −0.0004 |
| 0.08 | −0.0084 | −0.0043 | −0.0007 |
| 0.10 | −0.0130 | −0.0067 | −0.0010 |
| 0.12 | −0.0184 | −0.0097 | −0.0014 |
| 0.14 | −0.0246 | −0.0133 | −0.0018 |
| 0.16 | −0.0316 | −0.0175 | −0.0022 |
| 0.18 | −0.0392 | −0.0223 | −0.0026 |
| 0.20 | −0.0474 | −0.0276 | −0.0030 |
| 0.22 | −0.0561 | −0.0335 | −0.0032 |
| 0.24 | −0.0652 | −0.0399 | −0.0035 |

Its rise is its mean move away from the gap at ±0.04 Å⁻¹, and a parabola has m/mₑ = 3.81 eV Å² × k² over that rise. These masses are the fitted series' at this one point, and the next section's average over all the warm carriers. A rise that is smaller than the fit's miss of 1.3 meV gives only a rough one.

| Along | Rise (meV) | Mass (mₑ) |
| --- | --- | --- |
| [0 1 0] | 2.10 | 2.9 |
| (0.98, 0.20, 0.02) | 1.10 | 5.5 |
| [0 1 2] | 0.20 | flat |

The band at the electrons' edge, in eV from that edge, through k = (0.229, 0.25, 0.479):

| Distance (Å⁻¹) | Along [−1 2 0] | Along [2 1 0] | Along [0 1 2] |
| --- | --- | --- | --- |
| −0.24 | 0.0899 | 0.0572 | 0.0253 |
| −0.22 | 0.0869 | 0.0462 | 0.0228 |
| −0.20 | 0.0807 | 0.0362 | 0.0200 |
| −0.18 | 0.0716 | 0.0277 | 0.0170 |
| −0.16 | 0.0606 | 0.0207 | 0.0141 |
| −0.14 | 0.0486 | 0.0150 | 0.0112 |
| −0.12 | 0.0366 | 0.0105 | 0.0085 |
| −0.10 | 0.0255 | 0.0070 | 0.0060 |
| −0.08 | 0.0160 | 0.0044 | 0.0039 |
| −0.06 | 0.0086 | 0.0023 | 0.0022 |
| −0.04 | 0.0035 | 0.0009 | 0.0009 |
| −0.02 | 0.0007 | 0.0001 | 0.0002 |
| 0.00 | 0.0000 | 0.0000 | 0.0000 |
| 0.02 | 0.0013 | 0.0007 | 0.0004 |
| 0.04 | 0.0044 | 0.0023 | 0.0013 |
| 0.06 | 0.0088 | 0.0049 | 0.0027 |
| 0.08 | 0.0145 | 0.0084 | 0.0045 |
| 0.10 | 0.0210 | 0.0129 | 0.0068 |
| 0.12 | 0.0281 | 0.0182 | 0.0095 |
| 0.14 | 0.0355 | 0.0244 | 0.0124 |
| 0.16 | 0.0431 | 0.0313 | 0.0155 |
| 0.18 | 0.0505 | 0.0388 | 0.0186 |
| 0.20 | 0.0575 | 0.0470 | 0.0217 |
| 0.22 | 0.0640 | 0.0558 | 0.0246 |
| 0.24 | 0.0696 | 0.0649 | 0.0272 |

Its rises and masses are found in the same way. A rise that is smaller than the fit's miss gives only a rough mass.

| Along | Rise (meV) | Mass (mₑ) |
| --- | --- | --- |
| [−1 2 0] | 3.95 | 1.5 |
| [2 1 0] | 1.60 | 3.8 |
| [0 1 2] | 1.10 | 5.5 |

### Effective masses

The mass that counts for conduction averages over every valley and band that the carriers occupy. With one time τ between collisions, σ = ne²τ/m, so the calculated σ/τ and n give the tensor 1/m without any knowledge of τ.

For holes at 300 K, BoltzTraP2 returned these densities and conductivities, with σ/τ in 10¹⁶ S/(m s):

| Fermi level into the band (eV) | Holes per cm³ | xx | xy | xz | yy | yz | zz |
| --- | --- | --- | --- | --- | --- | --- | --- |
| −0.270 | 1.43×10¹⁶ | 0.0055 | −0.0011 | 0.0001 | 0.0107 | 0.0000 | 0.0004 |
| −0.250 | 3.11×10¹⁶ | 0.0119 | −0.0025 | 0.0002 | 0.0232 | −0.0001 | 0.0008 |
| −0.230 | 6.74×10¹⁶ | 0.0257 | −0.0054 | 0.0005 | 0.0503 | −0.0002 | 0.0018 |
| −0.210 | 1.46×10¹⁷ | 0.0557 | −0.0117 | 0.0011 | 0.1091 | −0.0004 | 0.0038 |
| −0.190 | 3.16×10¹⁷ | 0.1207 | −0.0253 | 0.0023 | 0.2364 | −0.0009 | 0.0083 |
| −0.170 | 6.86×10¹⁷ | 0.2616 | −0.0548 | 0.0049 | 0.5121 | −0.0019 | 0.0179 |
| −0.150 | 1.49×10¹⁸ | 0.5665 | −0.1188 | 0.0107 | 1.1092 | −0.0041 | 0.0388 |
| −0.130 | 3.21×10¹⁸ | 1.2255 | −0.2570 | 0.0231 | 2.3999 | −0.0090 | 0.0840 |
| −0.110 | 6.94×10¹⁸ | 2.6452 | −0.5551 | 0.0499 | 5.1818 | −0.0195 | 0.1813 |
| −0.090 | 1.49×10¹⁹ | 5.6819 | −1.1934 | 0.1068 | 11.1380 | −0.0424 | 0.3898 |
| −0.070 | 3.19×10¹⁹ | 12.0799 | −2.5426 | 0.2257 | 23.7148 | −0.0928 | 0.8306 |
| −0.050 | 6.69×10¹⁹ | 25.1476 | −5.3179 | 0.4647 | 49.5253 | −0.2043 | 1.7377 |

Between those rows, the 1.0×10¹⁷ holes per cm³ of a net doping of 10¹⁷ have this σ/τ, in the same unit:

```
    0.038146    -0.007998     0.000721
   -0.007998     0.074680    -0.000277
    0.000721    -0.000277     0.002612
```

Dividing by ne²/mₑ = 0.2818, also in that unit, gives 1/m in 1/mₑ:

```
    0.13537    -0.02838     0.00256
   -0.02838     0.26502    -0.00098
    0.00256    -0.00098     0.00927
```

Its principal masses are 3.7 along [0 1 0], 7.7 along (0.98, 0.21, 0.02) and over 30 along [0 1 2]. The conductivity mass of grains side by side is their harmonic mean, 7.32 mₑ. The Fermi level lies 0.220 eV from the edge, inside the gap, where one parabolic band of free electrons would hold 5.10×10¹⁵ per cm³. The density-of-states mass is therefore (1.00×10¹⁷/5.10×10¹⁵)^(2/3) = 7.28 mₑ.

With four different tenths of the k-points left out of the fit, though never the two at the edges, the conductivity mass is 7.322, 7.336, 7.323 and 7.321. Its largest change, 0.013 mₑ, is taken as the error from the sampling.

For electrons at 300 K, BoltzTraP2 returned these densities and conductivities, with σ/τ in 10¹⁶ S/(m s):

| Fermi level into the band (eV) | Electrons per cm³ | xx | xy | xz | yy | yz | zz |
| --- | --- | --- | --- | --- | --- | --- | --- |
| −0.270 | 1.29×10¹⁶ | 0.0089 | −0.0024 | 0.0000 | 0.0121 | −0.0004 | 0.0016 |
| −0.250 | 2.79×10¹⁶ | 0.0192 | −0.0051 | 0.0000 | 0.0263 | −0.0009 | 0.0034 |
| −0.230 | 6.05×10¹⁶ | 0.0416 | −0.0111 | −0.0001 | 0.0569 | −0.0021 | 0.0075 |
| −0.210 | 1.31×10¹⁷ | 0.0903 | −0.0241 | −0.0002 | 0.1234 | −0.0045 | 0.0162 |
| −0.190 | 2.84×10¹⁷ | 0.1957 | −0.0522 | −0.0004 | 0.2674 | −0.0097 | 0.0351 |
| −0.170 | 6.16×10¹⁷ | 0.4240 | −0.1132 | −0.0008 | 0.5794 | −0.0209 | 0.0760 |
| −0.150 | 1.33×10¹⁸ | 0.9184 | −0.2451 | −0.0018 | 1.2551 | −0.0453 | 0.1646 |
| −0.130 | 2.89×10¹⁸ | 1.9880 | −0.5302 | −0.0040 | 2.7165 | −0.0980 | 0.3560 |
| −0.110 | 6.25×10¹⁸ | 4.2961 | −1.1443 | −0.0085 | 5.8692 | −0.2115 | 0.7680 |
| −0.090 | 1.35×10¹⁹ | 9.2514 | −2.4569 | −0.0182 | 12.6333 | −0.4543 | 1.6480 |
| −0.070 | 2.89×10¹⁹ | 19.7744 | −5.2190 | −0.0385 | 26.9777 | −0.9655 | 3.4961 |
| −0.050 | 6.11×10¹⁹ | 41.6215 | −10.8409 | −0.0791 | 56.6763 | −2.0089 | 7.2451 |

Between those rows, the 1.0×10¹⁷ electrons per cm³ of a net doping of 10¹⁷ have this σ/τ, in the same unit:

```
    0.068858    -0.018385    -0.000137
   -0.018385     0.094107    -0.003398
   -0.000137    -0.003398     0.012347
```

Dividing by ne²/mₑ = 0.2818, also in that unit, gives 1/m in 1/mₑ:

```
    0.24435    -0.06524    -0.00049
   -0.06524     0.33395    -0.01206
   -0.00049    -0.01206     0.04382
```

Its principal masses are 2.7 along [−1 2 0], 4.8 along [2 1 0] and 23 along [0 1 2]. The conductivity mass of grains side by side is their harmonic mean, 4.82 mₑ. The Fermi level lies 0.217 eV from the edge, inside the gap, where one parabolic band of free electrons would hold 5.68×10¹⁵ per cm³. The density-of-states mass is therefore (1.00×10¹⁷/5.68×10¹⁵)^(2/3) = 6.77 mₑ.

With four different tenths of the k-points left out of the fit, though never the two at the edges, the conductivity mass is 4.866, 4.941, 4.828 and 4.799. Its largest change, 0.12 mₑ, is taken as the error from the sampling. BoltzTraP2's four fits and sums, for both carriers, took 38 s on 4 CPUs (AMD EPYC).

Hotter carriers reach further from the edge, where a band is no longer a parabola and other valleys begin:

| Carriers | T (K) | Lightest | Middle | Heaviest | Conductivity mass | Density-of-states mass |
| --- | --- | --- | --- | --- | --- | --- |
| holes | 300 | 3.69 | 7.72 | over 30 | 7.32 | 7.28 |
| holes | 600 | 5.32 | 12.6 | over 30 | 10.9 | 6.07 |
| holes | 900 | 7.65 | 18.7 | over 30 | 15.5 | 5.45 |
| electrons | 300 | 2.71 | 4.76 | 23.1 | 4.82 | 6.77 |
| electrons | 600 | 4.39 | 6.74 | over 30 | 7.56 | 6.38 |
| electrons | 900 | 5.76 | 9.17 | over 30 | 10.1 | 5.82 |

### Polarons

A carrier in a polar crystal polarises the ions round it, and drags that cloud along. The coupling comes from the gap between the electronic permittivity ε∞ and the static one ε₀, which were calculated with the infrared response:

```
    4.517    -0.021    -0.003
   -0.021     4.526     0.017
   -0.003     0.017     4.209
```

```
   15.183     0.654     0.622
    0.654    16.747    -1.388
    0.622    -1.388    12.057
```

For long waves along x, y and z the longitudinal modes are the zeros of ε(ω), and each contributes a part of 1/ε∞ − 1/ε₀, here divided by three for the mean over the directions. The strongest are:

| Wave along | Energy (meV) | Frequency (THz) | Part of 1/ε∞ − 1/ε₀ |
| --- | --- | --- | --- |
| x | 116.2 | 28.09 | 0.0063 |
| y | 115.3 | 27.88 | 0.0054 |
| z | 119.4 | 28.87 | 0.0047 |
| z | 107.2 | 25.91 | 0.0046 |
| y | 118.5 | 28.65 | 0.0042 |
| z | 96.8 | 23.40 | 0.0041 |
| x | 65.1 | 15.74 | 0.0036 |
| x | 44.0 | 10.65 | 0.0033 |
| y | 45.0 | 10.89 | 0.0029 |
| x | 108.9 | 26.34 | 0.0028 |
| y | 117.9 | 28.52 | 0.0028 |
| y | 64.3 | 15.54 | 0.0027 |
| x | 123.4 | 29.84 | 0.0026 |
| x | 117.1 | 28.33 | 0.0024 |
| y | 7.7 | 1.85 | 0.0024 |
| y | 97.7 | 23.63 | 0.0023 |
| y | 61.5 | 14.87 | 0.0023 |
| y | 108.6 | 26.25 | 0.0023 |
| z | 72.9 | 17.63 | 0.0022 |
| x | 110.2 | 26.65 | 0.0021 |
| x | 66.8 | 16.14 | 0.0021 |
| z | 21.5 | 5.20 | 0.0020 |
| z | 49.4 | 11.95 | 0.0019 |
| z | 17.0 | 4.10 | 0.0018 |
| z | 90.9 | 21.98 | 0.0018 |
| y | 100.5 | 24.29 | 0.0017 |
| x | 48.8 | 11.79 | 0.0016 |
| x | 42.2 | 10.20 | 0.0015 |
| y | 46.5 | 11.24 | 0.0014 |
| z | 115.6 | 27.95 | 0.0013 |

All of them add up to 0.1571. They are replaced by the one phonon that a slow carrier would absorb as often, which is 46.2 meV at 300 K.

For holes, with their conductivity mass at 300 K, Fröhlich's coupling is α = (1/ε∞ − 1/ε₀) √(m Ry/ħω) = 0.1571 × √(7.32 × 13.606/0.0462) = 7.30. Feynman's model ties the carrier by a spring to a second particle that stands for the cloud, and chooses its two frequencies v and w, in units of ω, to make the energy least. At 0 K they are 6.27 and 1.53, which binds the polaron by 396 meV. At 300 K the free energy is least for 9.77 and 2.20. The length √(ħ/mω) is 4.7 Å, so the radius is 4.7 × √(3v/(2(v² − w²))) = 1.9 Å. That is under 5 Å, no more than a few bonds, so the continuum fails: its binding isn't to be believed, and its mass and mobility aren't given. Such a carrier is likely to trap itself on one site and move by hopping.

For electrons, with their conductivity mass at 300 K, Fröhlich's coupling is α = (1/ε∞ − 1/ε₀) √(m Ry/ħω) = 0.1571 × √(4.82 × 13.606/0.0462) = 5.92. Feynman's model ties the carrier by a spring to a second particle that stands for the cloud, and chooses its two frequencies v and w, in units of ω, to make the energy least. At 0 K they are 4.60 and 1.90, which binds the polaron by 305 meV. At 300 K the free energy is least for 7.75 and 2.58. The length √(ħ/mω) is 5.8 Å, so the radius is 5.8 × √(3v/(2(v² − w²))) = 2.7 Å. That is under 5 Å, no more than a few bonds, so the continuum fails: its binding isn't to be believed, and its mass and mobility aren't given. Such a carrier is likely to trap itself on one site and move by hopping.

| Carriers | T (K) | Phonon (meV) | α | v | w | Radius (Å) |
| --- | --- | --- | --- | --- | --- | --- |
| holes | 300 | 46.2 | 7.30 | 9.77 | 2.20 | 1.9 |
| holes | 600 | 51.0 | 6.94 | 12.13 | 4.40 | 1.7 |
| holes | 900 | 51.9 | 6.89 | 15.39 | 7.02 | 1.6 |
| electrons | 300 | 46.2 | 5.92 | 7.75 | 2.58 | 2.7 |
| electrons | 600 | 51.0 | 5.64 | 10.51 | 4.94 | 2.4 |
| electrons | 900 | 51.9 | 5.59 | 13.85 | 7.65 | 2.2 |

The model takes one round, parabolic band, with its mass at 300 K in every row, and one phonon, and leaves out the short-range pull of the lattice, which can trap a carrier even where the radius is large.

### The undoped crystal, and its dopants

A band holds carriers as N = 2(m kT/2πħ²)^(3/2) levels at its edge would, with m the density-of-states mass above. Heat then excites nᵢ = √(N_c N_v) exp(−E_g/2kT) of each kind. The gap is 2.790 + 1.856 = 4.646 eV, with the correction from the dielectric-dependent hybrid of r²SCAN, and is kept at its value for atoms at rest. Hybrids differ in how much exact exchange they mix in, and so in the gap. In the calculation of this polymorph's optics, HSE06 widens it by 3.808 − 2.763 = 1.045 eV. That would multiply nᵢ at 300 K by exp((1.856 − 1.045) eV/2kT), which is about 6.5×10⁶, and shows how uncertain nᵢ is.

| T (K) | N_c (per cm³) | N_v (per cm³) | E_g/2kT | nᵢ (per cm³) | Fermi level above the valence top (eV) |
| --- | --- | --- | --- | --- | --- |
| 300 | 4.42×10²⁰ | 4.92×10²⁰ | 89.86 | 4.40×10⁻¹⁹ | 2.324 |
| 600 | 1.14×10²¹ | 1.06×10²¹ | 44.93 | 33.8 | 2.321 |
| 900 | 1.83×10²¹ | 1.66×10²¹ | 29.95 | 1.71×10⁸ | 2.319 |

A singly charged acceptor that kept the band's shape would hold one of its holes as a hydrogen atom does. With the mean static permittivity of 14.66, it is bound by 13.606 eV × 7.32/14.66² = 463 meV, at a radius of 0.529 Å × 14.66/7.32 = 1.1 Å. That is under 5 Å, too small for this picture, so the real level depends on the dopant and is likely to be deep.

A singly charged donor that kept the band's shape would hold one of its electrons as a hydrogen atom does. With the mean static permittivity of 14.66, it is bound by 13.606 eV × 4.82/14.66² = 305 meV, at a radius of 0.529 Å × 14.66/4.82 = 1.6 Å. That is under 5 Å, too small for this picture, so the real level depends on the dopant and is likely to be deep.

### Limits

A mass's error bar is its largest change when a tenth of the k-points is left out of the fit. That covers the sampling alone, and not the functional or the model. Spin–orbit coupling is left out of F1-1, though heavy elements make up much of a band edge in the run that relaxed the cell, so that side's mass is uncertain. No Boltzmann mobility is given for holes. The holes' conductivity mass is over 3 electron masses, so they would go only about an atomic spacing between collisions, and band transport doesn't describe them. No Boltzmann mobility is given for electrons. The electrons' conductivity mass is over 3 electron masses, so they would go only about an atomic spacing between collisions, and band transport doesn't describe them. Whether the crystal can be doped is a question for its defects.
